# The search for the structures of ThMn3Re2 (part 1 of 2)

ThMn3Re2 is treated as an alloy, with no charges. A search relaxed 13125 starts, in cells of up to 60 atoms, and found 1080 distinct states, numbered from the lowest. These energies come from the open learned potential PET-OMat (pet-omat-s v1.0.0), an open potential that learned PBE, not from DFT, and are for static structures at zero pressure. They are in meV per atom above the lowest state. A structure is given by its space group, its conventional cell in Å and degrees, and one atom of each site, with its Wyckoff position and fractional coordinates. Wave vectors and meshes refer to the primitive cell that was calculated, which isn't always the one printed. An atom's neighbours are those within 1.2 times the distance of its nearest, with each distance scaled by the two atoms' covalent radii, and any within the sum of those radii.

## The course of the search

Of the states, 4 lie within 5 meV/atom of the lowest, 10 within 10, 51 within 25, 171 within 50 and 646 within 100. After the first search, 3 more lineages each began from starts of their own, and then all were merged. Before the merger the first search ended at +9.8 meV/atom, and the others at +58.4, +78.2 and +53.5. No start reached the lowest state directly: it came from changing or reordering another, so a lower state may well exist. Within 50 meV/atom of it, starts reached 164 states, 70 of them only once and 19 twice. By the Chao1 estimate about 121 more in that range were missed.

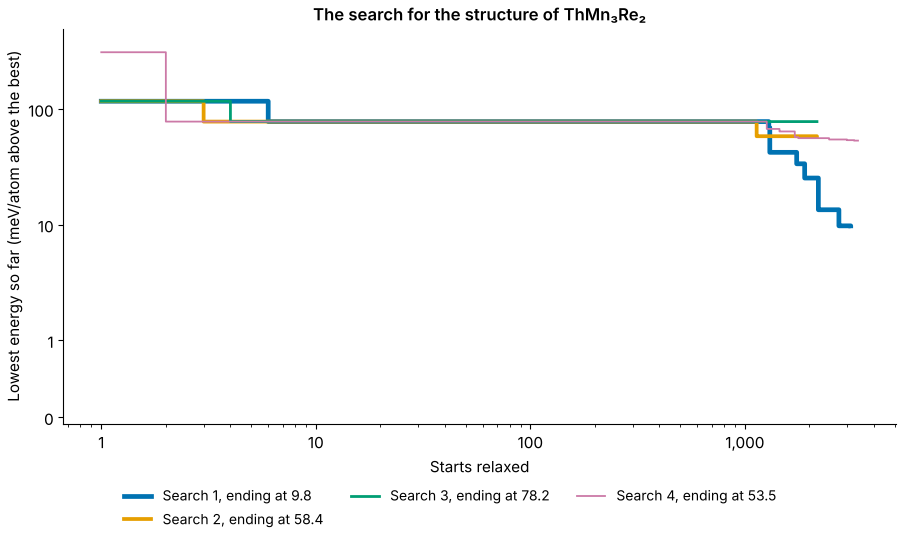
The lowest energy against the number of starts in 4 independent searches, which ended at 9.8, 58.4, 78.2 and 53.5 meV/atom above the lowest state. They were then merged, and 2,310 more starts, not shown, lowered it by 9.7 meV/atom. The energy axis is linear up to 1 meV/atom and logarithmic above.

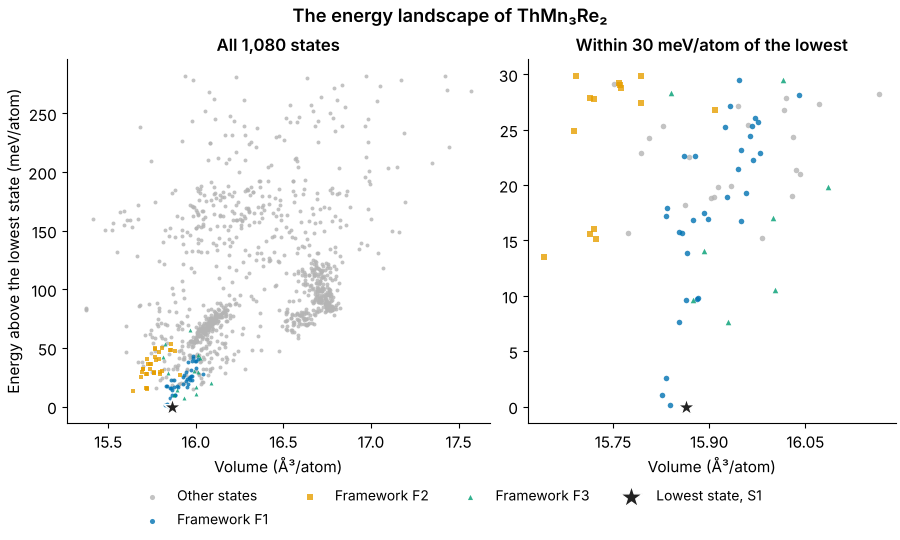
The energy and volume of the 1,080 states that the search relaxed fully, of which 77 lie within 30 meV/atom of the lowest. The lowest, S1, has space group P1 and 15.86 Å³/atom. Only the lower starts were followed to the end, so high states are under-counted. A framework's colour marks any state that loosely matches its geometry, in a cell of any size.

## The low-lying structures

S1, with 36 atoms in the cell that was calculated:
P1; a 4.647, b 8.128, c 15.763, α 103.9, β 98.5, γ 90.0
Th 0.717 0.612 0.432
Th 0.797 0.035 0.593
Th 0.203 0.966 0.407
Th 0.839 0.667 0.679
Th 0.284 0.388 0.568
Th 0.161 0.333 0.322
Mn 0.635 0.785 0.270
Mn 0.364 0.216 0.731
Mn 0.181 0.851 0.868
Mn 0.438 0.116 0.877
Mn 0.000 0.500 0.000
Mn 0.688 0.851 0.868
Mn 0.132 0.641 0.265
Mn 0.319 0.643 0.126
Mn 0.065 0.388 0.130
Mn 0.809 0.643 0.126
Mn 0.682 0.357 0.874
Mn 0.935 0.611 0.870
Mn 0.500 0.000 0.000
Mn 0.192 0.357 0.874
Mn 0.867 0.360 0.736
Mn 0.820 0.149 0.131
Mn 0.561 0.884 0.123
Mn 0.313 0.149 0.131
Re 0.605 0.443 0.209
Re 0.515 0.347 0.030
Re 0.362 0.901 0.725
Re 0.279 0.767 0.556
Re 0.485 0.653 0.970
Re 0.896 0.073 0.793
Re 0.722 0.233 0.444
Re 0.103 0.927 0.207
Re 0.014 0.848 0.029
Re 0.637 0.098 0.275
Re 0.985 0.152 0.971
Re 0.395 0.557 0.791
Th has 13 or 15 neighbours at 2.85–3.88 Å (uncounted ones from 3.54); Mn has 10 or 12 neighbours at 2.26–3.26 Å; Re has 9 to 16 neighbours at 2.53–3.45 Å (uncounted ones from 3.21).
Volume 15.86 Å³/atom. Energy 0.0 meV/atom.

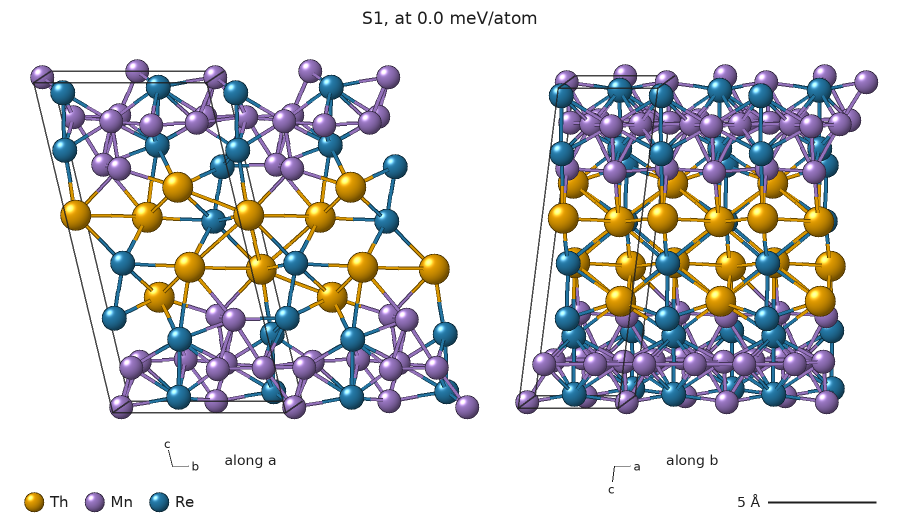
S1, at 0.0 meV/atom, seen along a (left) and along b (right), with its conventional cell outlined.

S2, with 36 atoms in the cell that was calculated:
P1; a 4.639, b 8.145, c 15.699, α 76.5, β 81.5, γ 90.0
Th 0.936 0.143 0.127
Th 0.855 0.722 0.288
Th 0.447 0.790 0.104
Th 0.812 0.056 0.374
Th 0.366 0.364 0.267
Th 0.491 0.422 0.018
Mn 0.018 0.970 0.965
Mn 0.287 0.541 0.426
Mn 0.470 0.894 0.564
Mn 0.214 0.633 0.572
Mn 0.653 0.249 0.695
Mn 0.965 0.894 0.564
Mn 0.287 0.835 0.426
Mn 0.522 0.113 0.960
Mn 0.334 0.108 0.822
Mn 0.587 0.362 0.826
Mn 0.844 0.108 0.822
Mn 0.974 0.390 0.569
Mn 0.718 0.136 0.564
Mn 0.152 0.748 0.697
Mn 0.456 0.390 0.569
Mn 0.832 0.602 0.828
Mn 0.091 0.867 0.819
Mn 0.339 0.602 0.828
Re 0.048 0.309 0.905
Re 0.137 0.402 0.726
Re 0.375 0.991 0.249
Re 0.168 0.096 0.665
Re 0.755 0.670 0.492
Re 0.929 0.525 0.140
Re 0.549 0.825 0.903
Re 0.638 0.901 0.725
Re 0.787 0.387 0.426
Re 0.014 0.656 0.973
Re 0.666 0.595 0.668
Re 0.257 0.185 0.486
Th has 13 or 15 neighbours at 2.87–3.90 Å (uncounted ones from 3.53); Mn has 10 to 12 neighbours at 2.24–3.43 Å (uncounted ones from 3.20); Re has 9 to 16 neighbours at 2.53–3.44 Å (uncounted ones from 3.20).
Volume 15.84 Å³/atom. Energy +0.1 meV/atom.

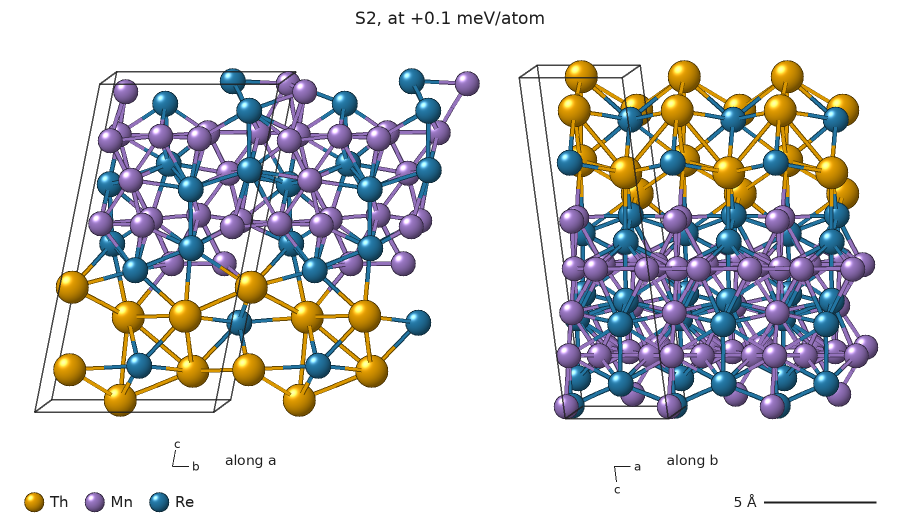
S2, at +0.1 meV/atom, seen along a (left) and along b (right), with its conventional cell outlined.

S3, with 36 atoms in the cell that was calculated:
P1; a 4.642, b 8.125, c 15.727, α 103.7, β 98.5, γ 90.0
Th 0.065 0.860 0.130
Th 0.145 0.283 0.290
Th 0.552 0.213 0.105
Th 0.188 0.933 0.376
Th 0.633 0.639 0.264
Th 0.509 0.581 0.018
Mn 0.983 0.032 0.966
Mn 0.530 0.104 0.565
Mn 0.785 0.364 0.571
Mn 0.348 0.752 0.696
Mn 0.035 0.104 0.564
Mn 0.713 0.154 0.425
Mn 0.480 0.889 0.960
Mn 0.666 0.893 0.822
Mn 0.413 0.638 0.826
Mn 0.157 0.892 0.822
Mn 0.031 0.609 0.569
Mn 0.282 0.863 0.565
Mn 0.848 0.251 0.696
Mn 0.539 0.609 0.569
Mn 0.214 0.615 0.431
Mn 0.168 0.398 0.827
Mn 0.909 0.133 0.818
Mn 0.661 0.398 0.827
Re 0.711 0.462 0.424
Re 0.953 0.692 0.905
Re 0.863 0.597 0.726
Re 0.627 0.014 0.253
Re 0.832 0.903 0.665
Re 0.245 0.324 0.491
Re 0.069 0.478 0.140
Re 0.451 0.176 0.903
Re 0.362 0.099 0.725
Re 0.985 0.346 0.971
Re 0.333 0.404 0.667
Re 0.743 0.814 0.486
Th has 13 or 15 neighbours at 2.86–3.85 Å (uncounted ones from 3.46); Mn has 10 to 12 neighbours at 2.26–3.46 Å (uncounted ones from 3.12); Re has 9 to 16 neighbours at 2.51–3.46 Å (uncounted ones from 3.12).
Volume 15.83 Å³/atom. Energy +1.1 meV/atom.

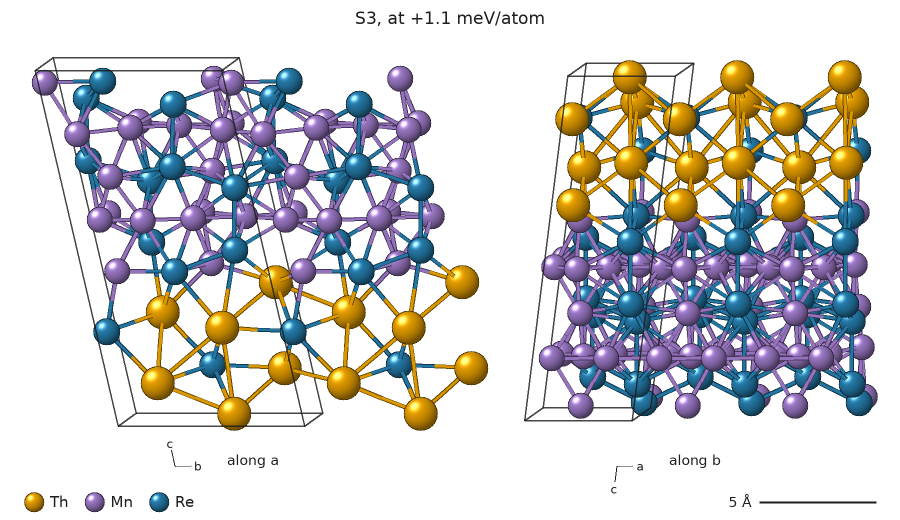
S3, at +1.1 meV/atom, seen along a (left) and along b (right), with its conventional cell outlined.

S4, with 36 atoms in the cell that was calculated:
P1; a 4.637, b 8.155, c 15.679, α 103.4, β 98.5, γ 90.0
Th 0.067 0.864 0.132
Th 0.148 0.284 0.296
Th 0.556 0.217 0.112
Th 0.191 0.937 0.380
Th 0.637 0.640 0.272
Th 0.513 0.570 0.026
Mn 0.984 0.034 0.969
Mn 0.715 0.464 0.431
Mn 0.532 0.106 0.568
Mn 0.787 0.367 0.575
Mn 0.350 0.750 0.700
Mn 0.036 0.105 0.567
Mn 0.714 0.163 0.429
Mn 0.671 0.892 0.825
Mn 0.416 0.638 0.832
Mn 0.155 0.891 0.825
Mn 0.032 0.610 0.572
Mn 0.284 0.865 0.569
Mn 0.850 0.252 0.700
Mn 0.542 0.610 0.572
Mn 0.216 0.615 0.433
Mn 0.169 0.397 0.832
Mn 0.911 0.133 0.821
Mn 0.663 0.397 0.832
Re 0.955 0.687 0.909
Re 0.865 0.598 0.730
Re 0.484 0.890 0.969
Re 0.630 0.017 0.259
Re 0.834 0.904 0.668
Re 0.247 0.330 0.495
Re 0.074 0.481 0.148
Re 0.453 0.174 0.906
Re 0.364 0.098 0.728
Re 0.988 0.341 0.975
Re 0.335 0.404 0.671
Re 0.744 0.811 0.489
Th has 15 neighbours at 2.93–3.92 Å; Mn has 11 or 12 neighbours at 2.24–3.46 Å (uncounted ones from 3.22); Re has 9 to 16 neighbours at 2.48–3.47 Å (uncounted ones from 3.22).
Volume 15.83 Å³/atom. Energy +2.6 meV/atom.

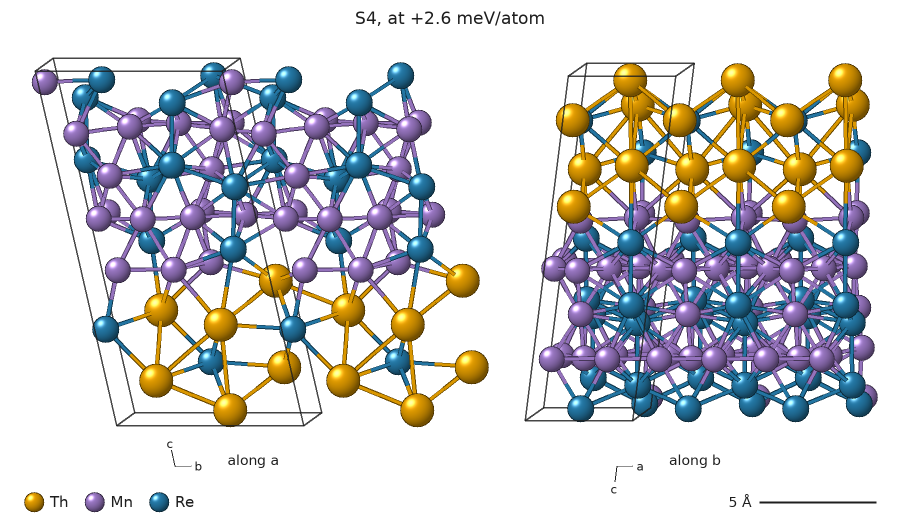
S4, at +2.6 meV/atom, seen along a (left) and along b (right), with its conventional cell outlined.

S5, with 36 atoms in the cell that was calculated:
P1; a 4.632, b 8.130, c 15.783, α 102.7, β 98.4, γ 90.0
Th 0.356 0.357 0.696
Th 0.754 0.414 0.497
Th 0.860 0.761 0.706
Th 0.799 0.070 0.587
Th 0.254 0.739 0.495
Th 0.218 0.100 0.423
Mn 0.334 0.988 0.663
Mn 0.856 0.424 0.216
Mn 0.119 0.170 0.223
Mn 0.054 0.280 0.091
Mn 0.374 0.424 0.216
Mn 0.685 0.567 0.355
Mn 0.242 0.143 0.964
Mn 0.991 0.401 0.964
Mn 0.738 0.143 0.964
Mn 0.955 0.866 0.892
Mn 0.363 0.931 0.224
Mn 0.614 0.666 0.213
Mn 0.556 0.794 0.096
Mn 0.874 0.930 0.224
Mn 0.427 0.686 0.836
Mn 0.746 0.650 0.964
Mn 0.491 0.902 0.964
Mn 0.234 0.650 0.964
Re 0.657 0.213 0.299
Re 0.453 0.366 0.887
Re 0.538 0.439 0.060
Re 0.919 0.165 0.819
Re 0.417 0.998 0.816
Re 0.569 0.132 0.122
Re 0.186 0.415 0.357
Re 0.039 0.939 0.061
Re 0.689 0.875 0.364
Re 0.920 0.510 0.822
Re 0.068 0.632 0.120
Re 0.155 0.704 0.296
Th has 11 to 15 neighbours at 2.74–4.00 Å (uncounted ones from 3.57); Mn has 7 to 12 neighbours at 2.23–3.31 Å (uncounted ones from 2.90); Re has 10 to 16 neighbours at 2.37–3.59 Å (uncounted ones from 2.91).
Volume 15.93 Å³/atom. Energy +7.7 meV/atom.

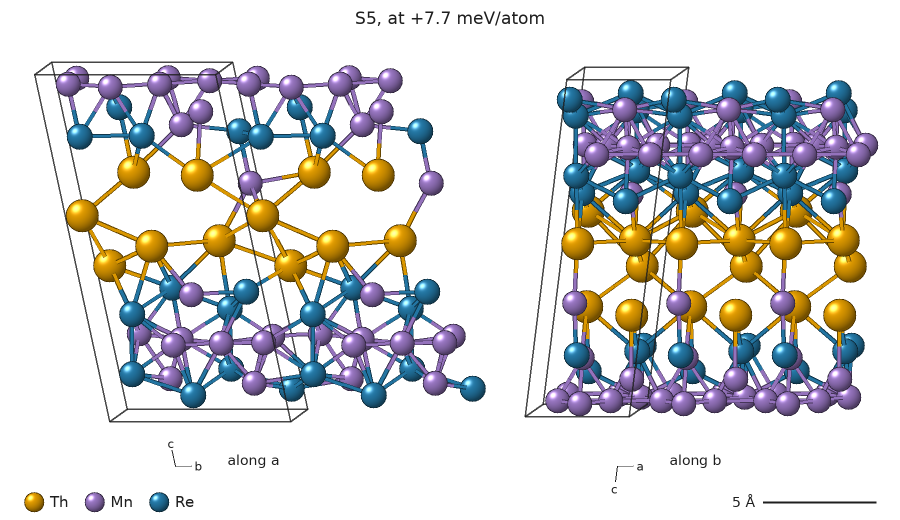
S5, at +7.7 meV/atom, seen along a (left) and along b (right), with its conventional cell outlined.

S6, with 36 atoms in the cell that was calculated:
P1; a 4.639, b 8.140, c 15.699, α 76.9, β 81.5, γ 90.0
Th 0.934 0.137 0.130
Th 0.854 0.716 0.290
Th 0.447 0.790 0.106
Th 0.811 0.051 0.376
Th 0.365 0.359 0.268
Th 0.491 0.418 0.017
Mn 0.286 0.538 0.427
Mn 0.048 0.318 0.905
Mn 0.469 0.892 0.566
Mn 0.213 0.631 0.574
Mn 0.653 0.250 0.695
Mn 0.964 0.892 0.566
Mn 0.285 0.831 0.429
Mn 0.523 0.120 0.958
Mn 0.334 0.110 0.822
Mn 0.586 0.362 0.828
Mn 0.844 0.110 0.822
Mn 0.973 0.387 0.571
Mn 0.717 0.133 0.566
Mn 0.151 0.747 0.698
Mn 0.455 0.388 0.571
Mn 0.833 0.601 0.830
Mn 0.090 0.867 0.820
Mn 0.337 0.602 0.830
Re 0.017 0.979 0.967
Re 0.136 0.401 0.729
Re 0.374 0.983 0.253
Re 0.167 0.094 0.666
Re 0.754 0.666 0.493
Re 0.929 0.516 0.140
Re 0.549 0.824 0.903
Re 0.637 0.901 0.727
Re 0.786 0.383 0.427
Re 0.013 0.655 0.975
Re 0.666 0.595 0.669
Re 0.256 0.183 0.487
Th has 12 or 15 neighbours at 2.79–3.86 Å (uncounted ones from 3.47); Mn has 8 to 13 neighbours at 2.23–3.47 Å (uncounted ones from 2.83); Re has 9 to 16 neighbours at 2.53–3.44 Å (uncounted ones from 3.17).
Volume 15.85 Å³/atom. Energy +7.7 meV/atom.

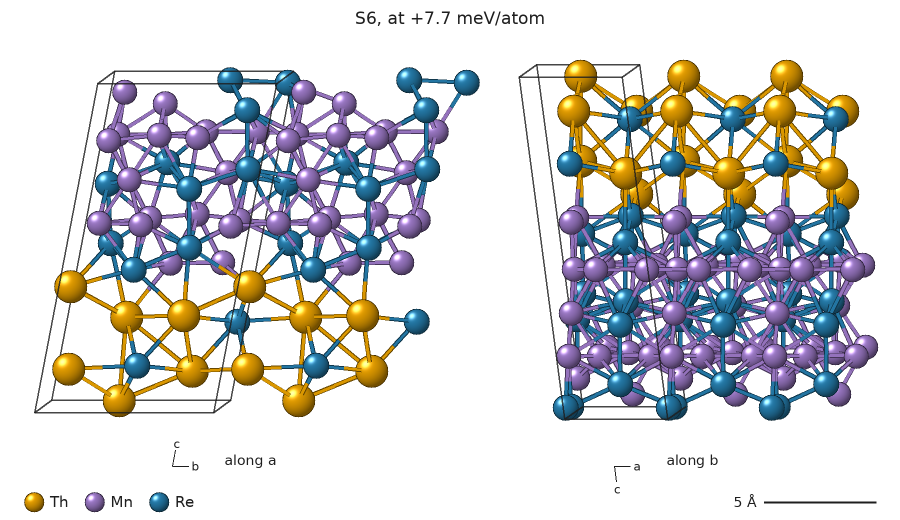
S6, at +7.7 meV/atom, seen along a (left) and along b (right), with its conventional cell outlined.

S7, with 36 atoms in the cell that was calculated:
P1; a 4.636, b 8.196, c 15.359, α 82.3, β 81.3, γ 90.0
Th 0.338 0.360 0.308
Th 0.735 0.347 0.513
Th 0.827 0.650 0.330
Th 0.811 0.036 0.359
Th 0.238 0.693 0.507
Th 0.202 0.061 0.578
Mn 0.333 0.854 0.315
Mn 0.356 0.416 0.782
Mn 0.102 0.160 0.778
Mn 0.036 0.292 0.908
Mn 0.844 0.416 0.782
Mn 0.669 0.534 0.642
Mn 0.717 0.178 0.037
Mn 0.974 0.438 0.033
Mn 0.227 0.178 0.037
Mn 0.168 0.380 0.646
Mn 0.861 0.921 0.775
Mn 0.598 0.659 0.785
Mn 0.538 0.807 0.905
Mn 0.347 0.921 0.775
Mn 0.216 0.684 0.034
Mn 0.469 0.935 0.043
Mn 0.905 0.559 0.172
Mn 0.732 0.684 0.034
Re 0.640 0.195 0.700
Re 0.434 0.416 0.113
Re 0.522 0.457 0.938
Re 0.902 0.242 0.177
Re 0.395 0.065 0.192
Re 0.551 0.137 0.879
Re 0.928 0.910 0.125
Re 0.020 0.957 0.942
Re 0.674 0.848 0.635
Re 0.400 0.718 0.180
Re 0.051 0.643 0.878
Re 0.140 0.681 0.701
Th has 12 to 14 neighbours at 2.61–4.08 Å (uncounted ones from 3.84); Mn has 7 or 12 neighbours at 2.25–3.38 Å; Re has 10 to 16 neighbours at 2.37–3.84 Å (uncounted ones from 3.14).
Volume 15.88 Å³/atom. Energy +9.6 meV/atom.

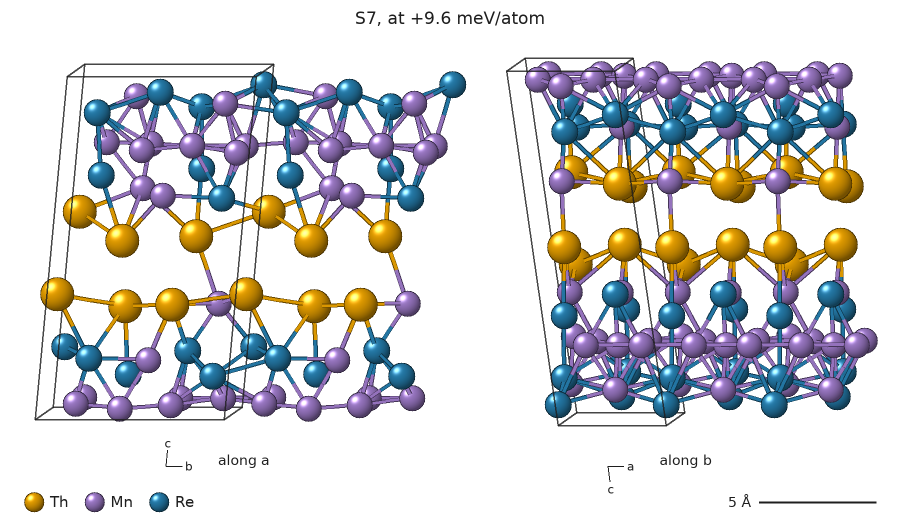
S7, at +9.6 meV/atom, seen along a (left) and along b (right), with its conventional cell outlined.

S8, with 36 atoms in the cell that was calculated:
P1; a 4.643, b 8.174, c 15.632, α 76.9, β 81.5, γ 90.0
Th 0.951 0.647 0.098
Th 0.541 0.721 0.916
Th 0.460 0.301 0.078
Th 0.586 0.385 0.829
Th 0.034 0.078 0.932
Th 0.909 0.001 0.181
Mn 0.381 0.468 0.238
Mn 0.113 0.897 0.776
Mn 0.942 0.047 0.634
Mn 0.681 0.301 0.640
Mn 0.746 0.186 0.508
Mn 0.423 0.047 0.634
Mn 0.465 0.912 0.069
Mn 0.550 0.325 0.382
Mn 0.812 0.072 0.375
Mn 0.111 0.607 0.779
Mn 0.067 0.325 0.382
Mn 0.432 0.543 0.640
Mn 0.185 0.803 0.632
Mn 0.246 0.687 0.507
Mn 0.928 0.542 0.640
Mn 0.058 0.831 0.375
Mn 0.307 0.566 0.386
Mn 0.566 0.831 0.375
Re 0.351 0.119 0.297
Re 0.262 0.032 0.476
Re 0.881 0.321 0.238
Re 0.231 0.339 0.539
Re 0.645 0.768 0.713
Re 0.024 0.450 0.952
Re 0.849 0.606 0.301
Re 0.760 0.533 0.479
Re 0.613 0.052 0.777
Re 0.383 0.773 0.232
Re 0.733 0.840 0.535
Re 0.142 0.252 0.718
Th has 15 neighbours at 2.93–3.96 Å; Mn has 9 to 12 neighbours at 2.24–3.41 Å (uncounted ones from 3.26); Re has 9 to 16 neighbours at 2.47–3.43 Å (uncounted ones from 3.21).
Volume 15.86 Å³/atom. Energy +9.7 meV/atom.

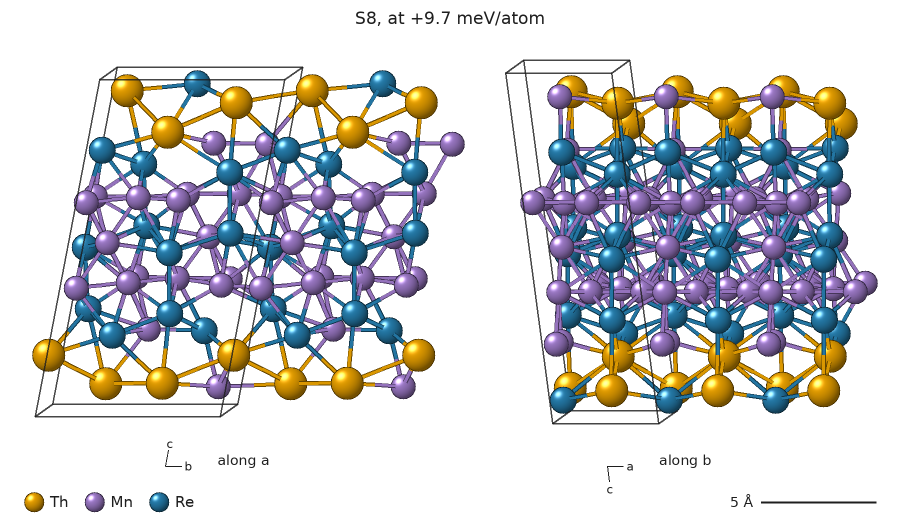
S8, at +9.7 meV/atom, seen along a (left) and along b (right), with its conventional cell outlined.

S9, with 36 atoms in the cell that was calculated:
P1; a 4.654, b 8.144, c 15.694, α 76.5, β 81.5, γ 90.0
Th 0.916 0.148 0.171
Th 0.831 0.718 0.336
Th 0.424 0.794 0.151
Th 0.790 0.087 0.419
Th 0.343 0.371 0.310
Th 0.469 0.429 0.064
Mn 0.995 0.974 0.013
Mn 0.760 0.389 0.479
Mn 0.448 0.902 0.612
Mn 0.190 0.638 0.620
Mn 0.629 0.254 0.743
Mn 0.939 0.902 0.612
Mn 0.499 0.119 0.007
Mn 0.310 0.114 0.870
Mn 0.564 0.369 0.873
Mn 0.348 0.995 0.303
Mn 0.820 0.114 0.870
Mn 0.944 0.396 0.616
Mn 0.693 0.142 0.612
Mn 0.129 0.755 0.743
Mn 0.438 0.397 0.617
Mn 0.809 0.608 0.875
Mn 0.068 0.873 0.866
Mn 0.316 0.609 0.875
Re 0.025 0.315 0.952
Re 0.114 0.409 0.773
Re 0.265 0.856 0.467
Re 0.144 0.103 0.713
Re 0.731 0.683 0.537
Re 0.905 0.525 0.187
Re 0.526 0.831 0.950
Re 0.614 0.907 0.772
Re 0.264 0.535 0.470
Re 0.992 0.663 0.019
Re 0.643 0.603 0.714
Re 0.232 0.189 0.534
Th has 13 or 15 neighbours at 2.83–3.91 Å (uncounted ones from 3.49); Mn has 9 to 12 neighbours at 2.26–3.28 Å; Re has 9 to 16 neighbours at 2.52–3.45 Å (uncounted ones from 3.12).
Volume 15.88 Å³/atom. Energy +9.7 meV/atom.

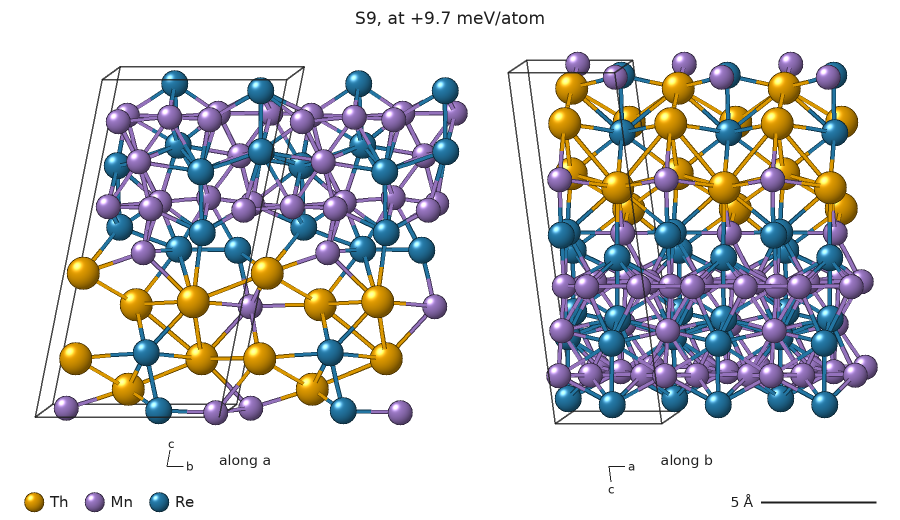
S9, at +9.7 meV/atom, seen along a (left) and along b (right), with its conventional cell outlined.

S10, with 36 atoms in the cell that was calculated:
P1; a 4.648, b 8.167, c 15.677, α 76.4, β 81.5, γ 90.0
Th 0.941 0.141 0.120
Th 0.858 0.720 0.284
Th 0.449 0.790 0.100
Th 0.816 0.070 0.366
Th 0.367 0.370 0.264
Th 0.493 0.423 0.014
Mn 0.020 0.969 0.962
Mn 0.288 0.537 0.424
Mn 0.473 0.897 0.561
Mn 0.214 0.631 0.571
Mn 0.654 0.249 0.692
Mn 0.965 0.897 0.561
Mn 0.524 0.113 0.956
Mn 0.335 0.108 0.819
Mn 0.589 0.363 0.823
Mn 0.374 0.988 0.251
Mn 0.846 0.108 0.819
Mn 0.974 0.391 0.567
Mn 0.719 0.137 0.560
Mn 0.154 0.750 0.693
Mn 0.458 0.391 0.567
Mn 0.834 0.602 0.825
Mn 0.093 0.868 0.816
Mn 0.341 0.603 0.825
Re 0.050 0.308 0.902
Re 0.139 0.403 0.724
Re 0.290 0.842 0.419
Re 0.169 0.097 0.662
Re 0.756 0.673 0.487
Re 0.931 0.518 0.137
Re 0.551 0.825 0.900
Re 0.640 0.902 0.722
Re 0.788 0.390 0.422
Re 0.016 0.657 0.970
Re 0.668 0.597 0.664
Re 0.258 0.186 0.483
Th has 13 or 15 neighbours at 2.88–3.99 Å (uncounted ones from 3.49); Mn has 9 to 12 neighbours at 2.25–3.28 Å; Re has 9 to 16 neighbours at 2.47–3.43 Å (uncounted ones from 3.20).
Volume 15.88 Å³/atom. Energy +9.8 meV/atom.

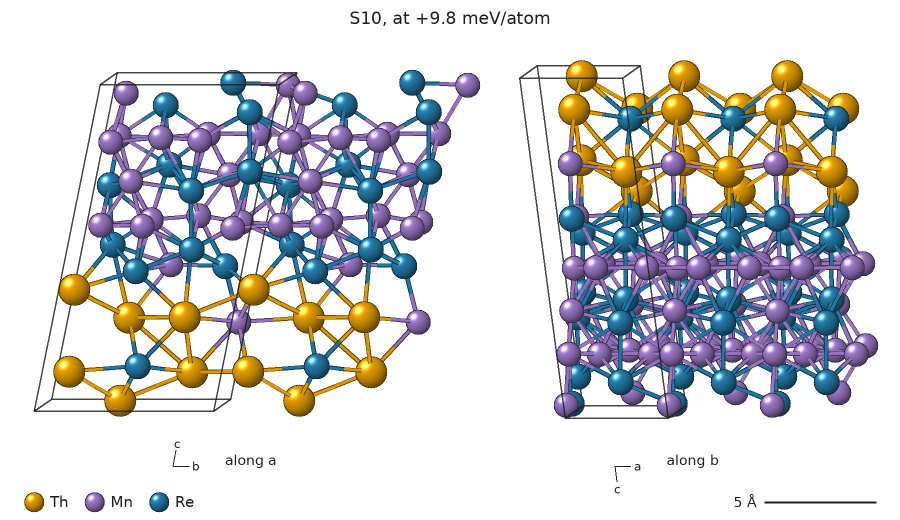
S10, at +9.8 meV/atom, seen along a (left) and along b (right), with its conventional cell outlined.

S11, with 36 atoms in the cell that was calculated:
P1; a 4.638, b 8.188, c 15.504, α 98.2, β 98.6, γ 90.0
Th 0.340 0.355 0.680
Th 0.737 0.342 0.474
Th 0.830 0.645 0.657
Th 0.816 0.034 0.630
Th 0.240 0.693 0.480
Th 0.199 0.048 0.398
Mn 0.337 0.850 0.672
Mn 0.840 0.420 0.201
Mn 0.103 0.165 0.207
Mn 0.038 0.295 0.077
Mn 0.361 0.420 0.202
Mn 0.670 0.549 0.343
Mn 0.230 0.178 0.948
Mn 0.976 0.438 0.953
Mn 0.720 0.178 0.949
Mn 0.346 0.924 0.206
Mn 0.599 0.665 0.199
Mn 0.539 0.808 0.078
Mn 0.860 0.924 0.206
Mn 0.668 0.849 0.339
Mn 0.735 0.684 0.951
Mn 0.471 0.935 0.943
Mn 0.908 0.557 0.814
Mn 0.218 0.684 0.951
Re 0.640 0.194 0.283
Re 0.437 0.415 0.873
Re 0.523 0.459 0.046
Re 0.905 0.239 0.810
Re 0.398 0.062 0.795
Re 0.552 0.140 0.105
Re 0.170 0.388 0.342
Re 0.931 0.908 0.861
Re 0.021 0.959 0.043
Re 0.404 0.716 0.806
Re 0.052 0.644 0.106
Re 0.140 0.687 0.282
Th has 11 to 13 neighbours at 2.61–4.08 Å (uncounted ones from 3.54); Mn has 7 to 12 neighbours at 2.22–3.37 Å (uncounted ones from 2.93); Re has 12 to 16 neighbours at 2.37–3.83 Å (uncounted ones from 3.06).
Volume 16.00 Å³/atom. Energy +10.5 meV/atom.

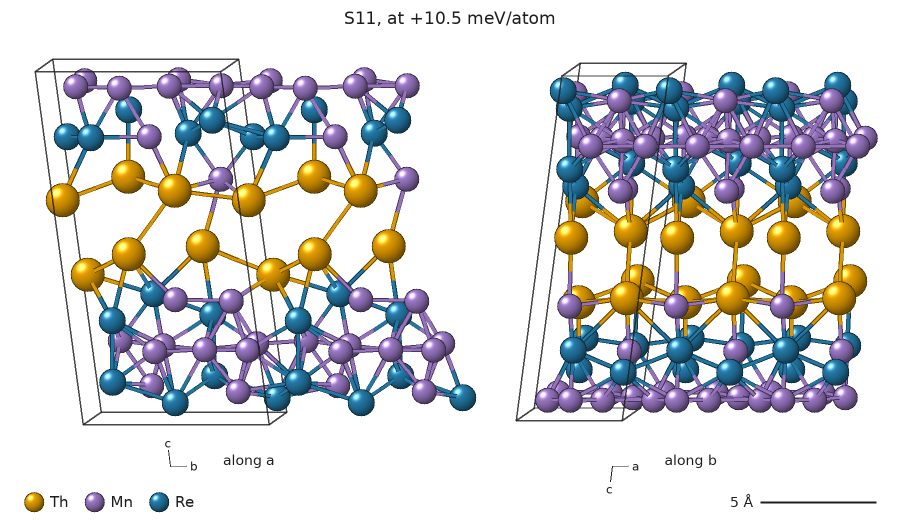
S11, at +10.5 meV/atom, seen along a (left) and along b (right), with its conventional cell outlined.

S12, with 36 atoms in the cell that was calculated:
P1; a 4.687, b 8.229, c 14.959, α 98.7, β 99.0, γ 90.0
Th 0.456 0.318 0.913
Th 0.041 0.345 0.081
Th 0.959 0.655 0.919
Th 0.075 0.983 0.151
Th 0.544 0.682 0.088
Th 0.925 0.018 0.850
Mn 0.385 0.492 0.772
Mn 0.614 0.507 0.229
Mn 0.425 0.124 0.362
Mn 0.688 0.388 0.375
Mn 0.748 0.239 0.497
Mn 0.938 0.124 0.362
Mn 0.073 0.369 0.628
Mn 0.818 0.113 0.637
Mn 0.525 0.113 0.049
Mn 0.557 0.369 0.628
Mn 0.475 0.887 0.950
Mn 0.929 0.631 0.372
Mn 0.181 0.887 0.363
Mn 0.251 0.762 0.503
Mn 0.445 0.631 0.372
Mn 0.576 0.876 0.638
Mn 0.312 0.611 0.624
Mn 0.063 0.876 0.638
Re 0.356 0.146 0.712
Re 0.265 0.092 0.530
Re 0.608 0.201 0.217
Re 0.886 0.341 0.773
Re 0.234 0.407 0.468
Re 0.143 0.359 0.287
Re 0.857 0.641 0.714
Re 0.766 0.593 0.532
Re 0.113 0.659 0.227
Re 0.391 0.799 0.783
Re 0.735 0.908 0.470
Re 0.644 0.853 0.288
Th has 12 or 15 neighbours at 2.70–4.02 Å (uncounted ones from 3.68); Mn has 7 or 12 neighbours at 2.17–3.37 Å; Re has 11 to 16 neighbours at 2.47–3.43 Å (uncounted ones from 3.19).
Volume 15.64 Å³/atom. Energy +13.5 meV/atom.

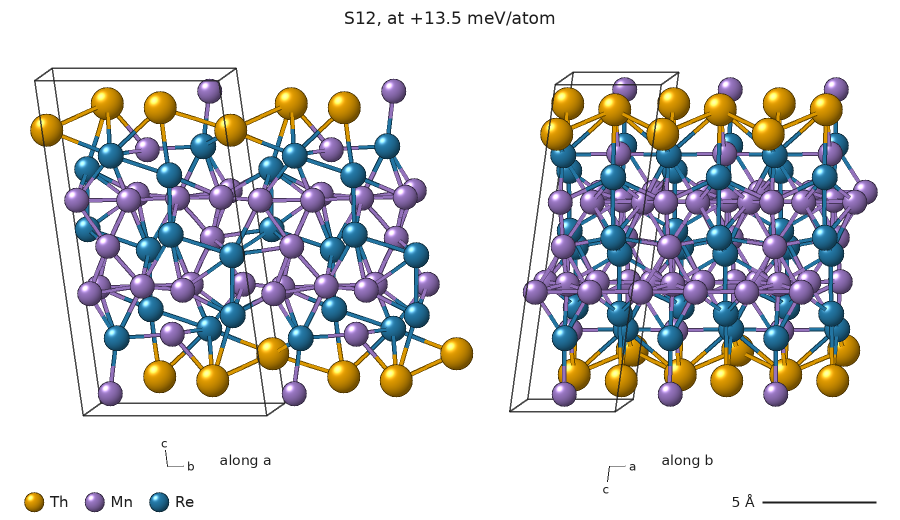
S12, at +13.5 meV/atom, seen along a (left) and along b (right), with its conventional cell outlined.

S13, with 36 atoms in the cell that was calculated:
P1; a 4.642, b 8.159, c 15.708, α 76.3, β 81.5, γ 90.0
Th 0.629 0.360 0.739
Th 0.711 0.780 0.578
Th 0.119 0.714 0.762
Th 0.753 0.428 0.494
Th 0.200 0.133 0.598
Th 0.075 0.079 0.848
Mn 0.550 0.531 0.900
Mn 0.284 0.964 0.434
Mn 0.114 0.108 0.292
Mn 0.850 0.362 0.301
Mn 0.416 0.750 0.168
Mn 0.594 0.108 0.293
Mn 0.048 0.389 0.904
Mn 0.230 0.897 0.038
Mn 0.477 0.630 0.046
Mn 0.731 0.897 0.038
Mn 0.431 0.097 0.139
Mn 0.604 0.602 0.300
Mn 0.357 0.869 0.288
Mn 0.916 0.249 0.169
Mn 0.096 0.601 0.301
Mn 0.722 0.389 0.043
Mn 0.979 0.135 0.041
Mn 0.234 0.389 0.043
Re 0.019 0.675 0.963
Re 0.930 0.597 0.140
Re 0.279 0.659 0.442
Re 0.191 0.513 0.615
Re 0.902 0.904 0.196
Re 0.312 0.312 0.377
Re 0.637 0.981 0.726
Re 0.518 0.188 0.963
Re 0.783 0.108 0.437
Re 0.553 0.843 0.893
Re 0.401 0.401 0.199
Re 0.814 0.824 0.374
Th has 13 or 15 neighbours at 2.86–3.95 Å (uncounted ones from 3.50); Mn has 10 to 16 neighbours at 2.23–3.32 Å; Re has 9 to 16 neighbours at 2.46–3.47 Å (uncounted ones from 3.23).
Volume 15.87 Å³/atom. Energy +13.9 meV/atom.

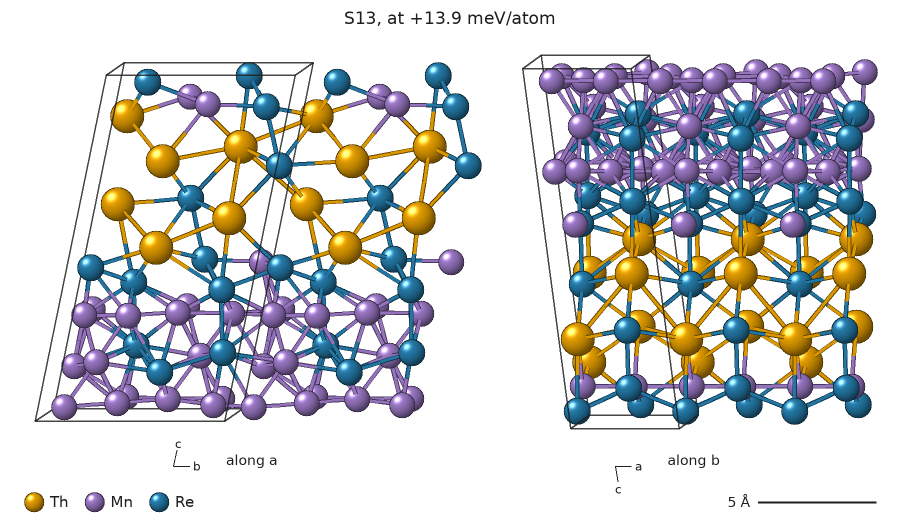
S13, at +13.9 meV/atom, seen along a (left) and along b (right), with its conventional cell outlined.

S14, with 36 atoms in the cell that was calculated:
P1; a 4.631, b 8.188, c 15.387, α 82.8, β 81.4, γ 90.0
Th 0.340 0.366 0.304
Th 0.737 0.340 0.509
Th 0.827 0.662 0.330
Th 0.818 0.051 0.349
Th 0.239 0.690 0.505
Th 0.205 0.050 0.572
Mn 0.336 0.867 0.313
Mn 0.358 0.413 0.784
Mn 0.103 0.157 0.778
Mn 0.037 0.292 0.908
Mn 0.840 0.413 0.784
Mn 0.670 0.531 0.642
Mn 0.906 0.245 0.172
Mn 0.720 0.180 0.038
Mn 0.975 0.438 0.034
Mn 0.224 0.180 0.038
Mn 0.860 0.918 0.777
Mn 0.598 0.656 0.786
Mn 0.538 0.806 0.907
Mn 0.346 0.918 0.777
Mn 0.214 0.685 0.036
Mn 0.470 0.936 0.044
Mn 0.905 0.556 0.173
Mn 0.733 0.685 0.036
Re 0.640 0.185 0.702
Re 0.435 0.416 0.113
Re 0.522 0.457 0.940
Re 0.397 0.076 0.189
Re 0.551 0.136 0.881
Re 0.170 0.377 0.643
Re 0.929 0.916 0.127
Re 0.020 0.957 0.943
Re 0.673 0.842 0.637
Re 0.401 0.722 0.181
Re 0.052 0.641 0.879
Re 0.140 0.679 0.703
Th has 11 to 14 neighbours at 2.65–4.11 Å (uncounted ones from 3.70); Mn has 7 to 12 neighbours at 2.23–3.35 Å (uncounted ones from 2.94); Re has 10 to 16 neighbours at 2.38–3.70 Å (uncounted ones from 3.10).
Volume 15.89 Å³/atom. Energy +14.0 meV/atom.

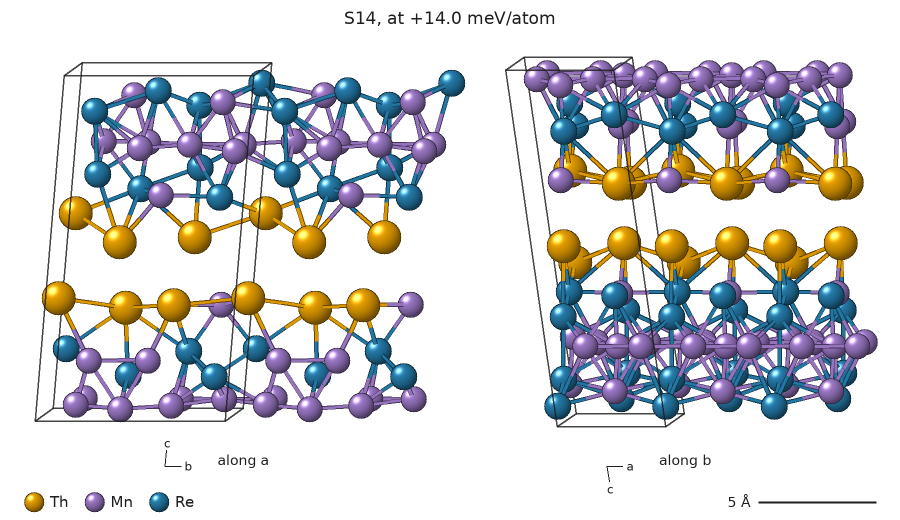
S14, at +14.0 meV/atom, seen along a (left) and along b (right), with its conventional cell outlined.

S15, with 36 atoms in the cell that was calculated:
Cm; a 29.777, b 4.672, c 8.229, α 90.0, β 98.5, γ 90.0
Th 2a 0.543 0.000 0.682
Th 2a 0.956 0.000 0.648
Th 2a 0.540 0.500 0.349
Th 2a 0.923 0.000 0.021
Th 2a 0.951 0.500 0.328
Th 2a 0.576 0.500 0.983
Mn 2a 0.615 0.000 0.510
Mn 2a 0.883 0.500 0.489
Mn 4b 0.818 0.243 0.876
Mn 2a 0.811 0.500 0.609
Mn 2a 0.751 0.500 0.763
Mn 4b 0.686 0.758 0.632
Mn 2a 0.681 0.500 0.888
Mn 2a 0.970 0.500 0.865
Mn 4b 0.813 0.747 0.368
Mn 2a 0.817 0.000 0.112
Mn 2a 0.748 0.000 0.238
Mn 2a 0.882 0.000 0.336
Mn 4b 0.681 0.257 0.125
Mn 2a 0.688 0.000 0.390
Re 2a 0.644 0.000 0.854
Re 2a 0.735 0.000 0.909
Re 2a 0.889 0.500 0.799
Re 2a 0.614 0.500 0.660
Re 2a 0.765 0.000 0.594
Re 2a 0.856 0.000 0.640
Re 2a 0.522 0.000 0.109
Re 2a 0.643 0.500 0.361
Re 2a 0.734 0.500 0.407
Re 2a 0.609 0.000 0.206
Re 2a 0.764 0.500 0.092
Re 2a 0.855 0.500 0.149
Th has 12 to 15 neighbours at 2.59–4.07 Å (uncounted ones from 3.67); Mn has 7 or 12 neighbours at 2.25–3.39 Å; Re has 7 to 16 neighbours at 2.35–3.47 Å (uncounted ones from 3.19).
Volume 15.72 Å³/atom. Energy +15.1 meV/atom.

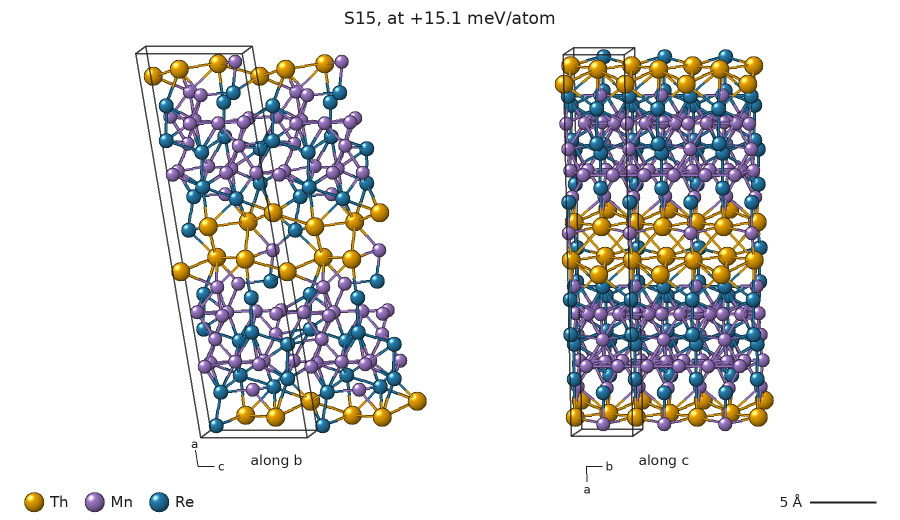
S15, at +15.1 meV/atom, seen along b (left) and along c (right), with its conventional cell outlined.

S16, with 36 atoms in the cell that was calculated:
P1; a 4.696, b 8.134, c 15.465, α 101.5, β 96.0, γ 90.1
Th 0.886 0.631 0.903
Th 0.428 0.754 0.068
Th 0.407 0.292 0.923
Th 0.603 0.418 0.179
Th 0.042 0.111 0.091
Th 0.869 0.991 0.834
Mn 0.346 0.468 0.772
Mn 0.174 0.930 0.243
Mn 0.461 0.066 0.380
Mn 0.704 0.319 0.370
Mn 0.754 0.198 0.504
Mn 0.968 0.063 0.375
Mn 0.154 0.612 0.242
Mn 0.060 0.330 0.629
Mn 0.798 0.075 0.635
Mn 0.917 0.760 0.136
Mn 0.537 0.329 0.628
Mn 0.950 0.560 0.372
Mn 0.210 0.821 0.377
Mn 0.253 0.697 0.504
Mn 0.466 0.561 0.374
Mn 0.555 0.836 0.635
Mn 0.296 0.571 0.626
Mn 0.043 0.836 0.635
Re 0.326 0.117 0.713
Re 0.262 0.041 0.534
Re 0.845 0.311 0.769
Re 0.239 0.351 0.471
Re 0.676 0.786 0.292
Re 0.983 0.459 0.050
Re 0.823 0.605 0.707
Re 0.763 0.542 0.532
Re 0.648 0.068 0.230
Re 0.346 0.776 0.773
Re 0.744 0.851 0.473
Re 0.175 0.277 0.294
Th has 12 to 16 neighbours at 2.42–4.02 Å (uncounted ones from 3.50); Mn has 8 to 12 neighbours at 2.18–3.36 Å (uncounted ones from 2.98); Re has 9 to 16 neighbours at 2.51–3.54 Å (uncounted ones from 2.98).
Volume 15.98 Å³/atom. Energy +15.2 meV/atom.

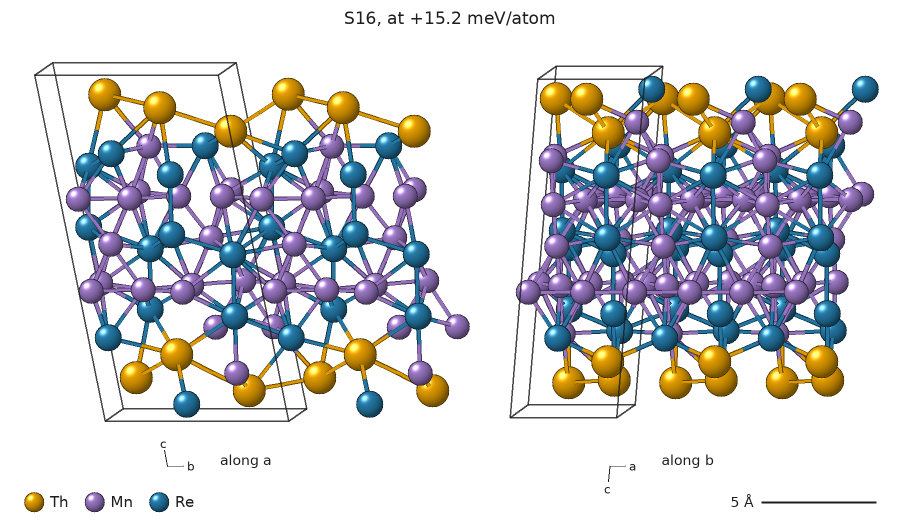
S16, at +15.2 meV/atom, seen along a (left) and along b (right), with its conventional cell outlined.

S17, with 36 atoms in the cell that was calculated:
Cm; a 29.727, b 4.674, c 8.229, α 90.0, β 98.3, γ 90.0
Th 2a 0.946 0.500 0.310
Th 2a 0.534 0.500 0.342
Th 2a 0.950 0.000 0.639
Th 2a 0.567 0.500 0.975
Th 2a 0.538 0.000 0.665
Th 2a 0.914 0.000 0.011
Mn 2a 0.877 0.500 0.478
Mn 2a 0.609 0.000 0.503
Mn 4b 0.675 0.744 0.117
Mn 2a 0.682 0.000 0.382
Mn 2a 0.741 0.000 0.229
Mn 2a 0.877 0.000 0.327
Mn 4b 0.807 0.254 0.358
Mn 2a 0.810 0.000 0.102
Mn 2a 0.521 0.000 0.129
Mn 4b 0.680 0.243 0.624
Mn 2a 0.675 0.500 0.880
Mn 2a 0.744 0.500 0.753
Mn 4b 0.812 0.757 0.866
Mn 2a 0.805 0.500 0.600
Re 2a 0.849 0.500 0.141
Re 2a 0.758 0.500 0.082
Re 2a 0.603 0.000 0.196
Re 2a 0.728 0.500 0.398
Re 2a 0.637 0.500 0.352
Re 2a 0.969 0.500 0.885
Re 2a 0.849 0.000 0.628
Re 2a 0.759 0.000 0.585
Re 2a 0.608 0.500 0.654
Re 2a 0.883 0.500 0.784
Re 2a 0.728 0.000 0.899
Re 2a 0.637 0.000 0.849
Th has 12 to 15 neighbours at 2.64–4.11 Å (uncounted ones from 3.66); Mn has 7 or 12 neighbours at 2.26–3.44 Å; Re has 7 to 16 neighbours at 2.35–3.47 Å (uncounted ones from 3.17).
Volume 15.71 Å³/atom. Energy +15.6 meV/atom.

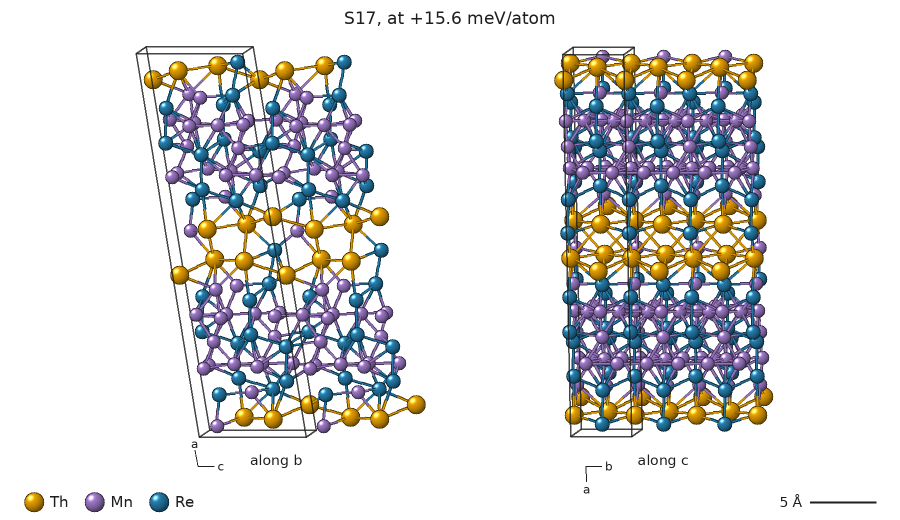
S17, at +15.6 meV/atom, seen along b (left) and along c (right), with its conventional cell outlined.

S18, with 36 atoms in the cell that was calculated:
P1; a 4.655, b 8.218, c 15.337, α 101.6, β 98.7, γ 90.0
Th 0.652 0.622 0.305
Th 0.237 0.636 0.475
Th 0.105 0.832 0.209
Th 0.148 0.242 0.296
Th 0.738 0.276 0.476
Th 0.779 0.910 0.558
Mn 0.678 0.982 0.354
Mn 0.630 0.581 0.761
Mn 0.878 0.835 0.756
Mn 0.945 0.719 0.890
Mn 0.132 0.581 0.761
Mn 0.267 0.846 0.021
Mn 0.009 0.592 0.017
Mn 0.587 0.013 0.173
Mn 0.754 0.845 0.020
Mn 0.809 0.595 0.619
Mn 0.123 0.074 0.752
Mn 0.381 0.336 0.762
Mn 0.442 0.205 0.884
Mn 0.630 0.073 0.752
Mn 0.765 0.346 0.015
Mn 0.508 0.089 0.017
Mn 0.081 0.469 0.162
Mn 0.251 0.346 0.015
Re 0.339 0.792 0.679
Re 0.548 0.616 0.097
Re 0.458 0.556 0.917
Re 0.307 0.447 0.616
Re 0.430 0.867 0.860
Re 0.212 0.975 0.423
Re 0.047 0.123 0.095
Re 0.958 0.058 0.916
Re 0.301 0.128 0.602
Re 0.579 0.314 0.158
Re 0.929 0.368 0.858
Re 0.839 0.300 0.679
Th has 12 to 16 neighbours at 2.72–4.09 Å (uncounted ones from 3.87); Mn has 9 to 12 neighbours at 2.26–3.39 Å (uncounted ones from 2.80); Re has 10 to 16 neighbours at 2.53–3.40 Å (uncounted ones from 3.20).
Volume 15.77 Å³/atom. Energy +15.6 meV/atom.

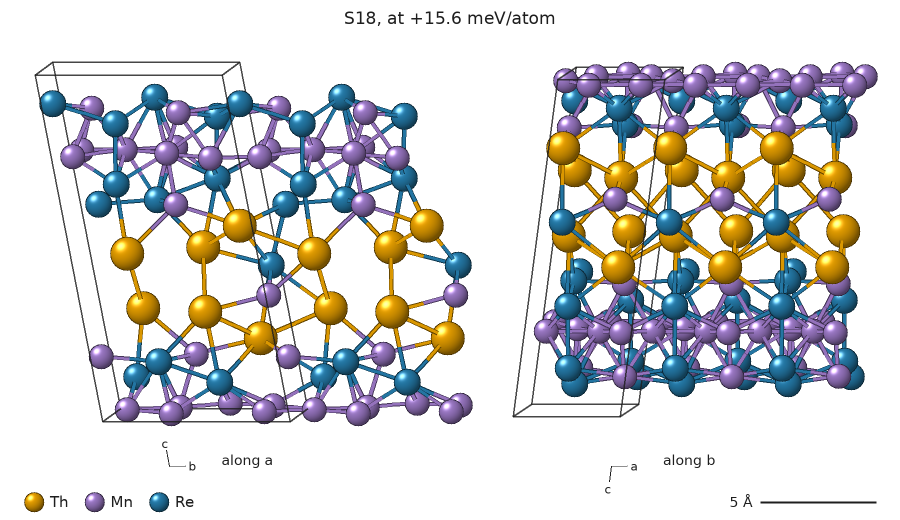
S18, at +15.6 meV/atom, seen along a (left) and along b (right), with its conventional cell outlined.

S19, with 36 atoms in the cell that was calculated:
P1; a 4.645, b 8.152, c 15.687, α 76.5, β 81.5, γ 90.0
Th 0.938 0.146 0.124
Th 0.855 0.728 0.287
Th 0.448 0.792 0.103
Th 0.813 0.058 0.372
Th 0.367 0.366 0.264
Th 0.492 0.423 0.016
Mn 0.019 0.971 0.964
Mn 0.471 0.895 0.565
Mn 0.214 0.636 0.573
Mn 0.653 0.251 0.695
Mn 0.963 0.895 0.565
Mn 0.286 0.846 0.425
Mn 0.523 0.115 0.958
Mn 0.334 0.109 0.821
Mn 0.589 0.366 0.824
Mn 0.844 0.110 0.821
Mn 0.969 0.392 0.570
Mn 0.718 0.138 0.563
Mn 0.153 0.749 0.696
Mn 0.460 0.392 0.570
Mn 0.832 0.604 0.826
Mn 0.092 0.869 0.818
Mn 0.343 0.604 0.826
Mn 0.667 0.596 0.668
Re 0.287 0.544 0.425
Re 0.049 0.311 0.904
Re 0.138 0.406 0.724
Re 0.378 0.999 0.245
Re 0.168 0.098 0.665
Re 0.752 0.675 0.496
Re 0.930 0.529 0.138
Re 0.550 0.827 0.902
Re 0.639 0.902 0.724
Re 0.788 0.387 0.424
Re 0.015 0.657 0.971
Re 0.256 0.181 0.487
Th has 13 or 15 neighbours at 2.86–3.89 Å (uncounted ones from 3.45); Mn has 10 to 16 neighbours at 2.25–3.45 Å (uncounted ones from 2.82); Re has 9 to 16 neighbours at 2.46–3.46 Å (uncounted ones from 3.23).
Volume 15.86 Å³/atom. Energy +15.7 meV/atom.

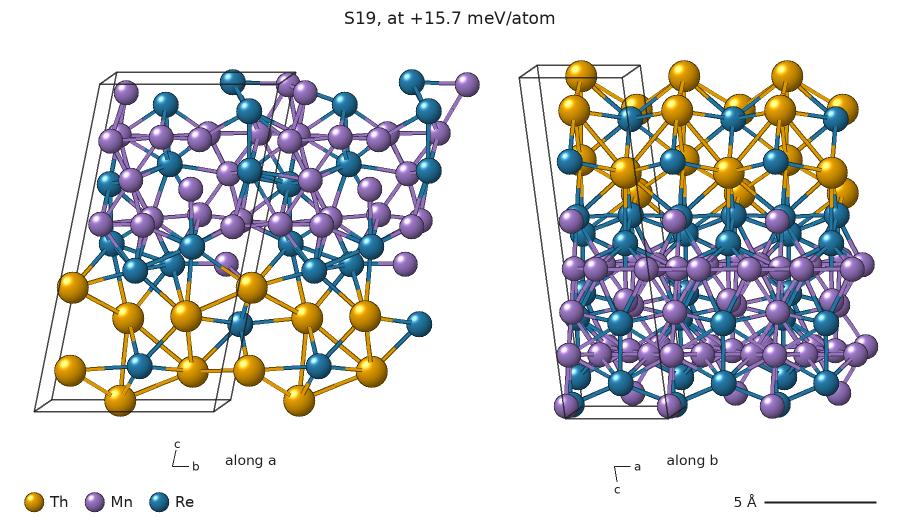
S19, at +15.7 meV/atom, seen along a (left) and along b (right), with its conventional cell outlined.

S20, with 36 atoms in the cell that was calculated:
P1; a 4.644, b 8.155, c 15.707, α 76.1, β 81.5, γ 90.0
Th 0.060 0.858 0.877
Th 0.142 0.276 0.715
Th 0.550 0.212 0.900
Th 0.184 0.927 0.631
Th 0.632 0.630 0.735
Th 0.508 0.582 0.984
Mn 0.982 0.034 0.037
Mn 0.715 0.462 0.572
Mn 0.037 0.101 0.437
Mn 0.787 0.367 0.427
Mn 0.347 0.753 0.306
Mn 0.526 0.101 0.437
Mn 0.479 0.890 0.042
Mn 0.156 0.894 0.180
Mn 0.412 0.638 0.176
Mn 0.663 0.893 0.180
Mn 0.362 0.098 0.277
Mn 0.542 0.608 0.431
Mn 0.282 0.862 0.437
Mn 0.848 0.248 0.305
Mn 0.026 0.608 0.431
Mn 0.658 0.398 0.175
Mn 0.908 0.133 0.185
Mn 0.167 0.397 0.175
Re 0.952 0.693 0.097
Re 0.863 0.598 0.275
Re 0.710 0.156 0.580
Re 0.622 0.007 0.754
Re 0.833 0.905 0.335
Re 0.245 0.324 0.511
Re 0.068 0.476 0.863
Re 0.449 0.176 0.103
Re 0.214 0.607 0.575
Re 0.985 0.346 0.030
Re 0.334 0.401 0.333
Re 0.743 0.810 0.515
Th has 13 or 15 neighbours at 2.87–3.95 Å (uncounted ones from 3.51); Mn has 10 to 16 neighbours at 2.25–3.32 Å (uncounted ones from 2.81); Re has 9 to 16 neighbours at 2.47–3.45 Å (uncounted ones from 3.22).
Volume 15.85 Å³/atom. Energy +15.8 meV/atom.

S21, with 36 atoms in the cell that was calculated:
P1; a 4.682, b 8.209, c 15.092, α 81.1, β 81.1, γ 90.0
Th 0.542 0.687 0.919
Th 0.955 0.655 0.091
Th 0.037 0.343 0.926
Th 0.918 0.012 0.164
Th 0.452 0.323 0.097
Th 0.076 0.982 0.850
Mn 0.613 0.508 0.774
Mn 0.383 0.505 0.235
Mn 0.570 0.878 0.370
Mn 0.309 0.615 0.382
Mn 0.248 0.763 0.503
Mn 0.059 0.878 0.370
Mn 0.383 0.798 0.233
Mn 0.925 0.632 0.633
Mn 0.179 0.887 0.642
Mn 0.458 0.861 0.083
Mn 0.440 0.632 0.633
Mn 0.069 0.373 0.379
Mn 0.814 0.116 0.371
Mn 0.746 0.242 0.508
Mn 0.551 0.373 0.379
Mn 0.422 0.125 0.643
Mn 0.685 0.389 0.630
Mn 0.934 0.126 0.643
Re 0.642 0.853 0.717
Re 0.732 0.911 0.536
Re 0.111 0.657 0.779
Re 0.762 0.595 0.476
Re 0.852 0.644 0.296
Re 0.520 0.092 0.961
Re 0.141 0.361 0.718
Re 0.231 0.409 0.538
Re 0.883 0.345 0.235
Re 0.606 0.205 0.788
Re 0.262 0.095 0.477
Re 0.352 0.151 0.295
Th has 12 to 14 neighbours at 2.73–3.82 Å (uncounted ones from 3.48); Mn has 7 to 12 neighbours at 2.22–3.38 Å (uncounted ones from 2.91); Re has 8 to 16 neighbours at 2.41–3.48 Å (uncounted ones from 3.17).
Volume 15.72 Å³/atom. Energy +16.0 meV/atom.

S22, with 36 atoms in the cell that was calculated:
P1; a 4.651, b 8.198, c 15.663, α 76.6, β 81.5, γ 90.0
Th 0.058 0.869 0.882
Th 0.143 0.287 0.715
Th 0.551 0.214 0.898
Th 0.184 0.933 0.632
Th 0.635 0.631 0.730
Th 0.509 0.566 0.980
Mn 0.981 0.034 0.038
Mn 0.714 0.464 0.574
Mn 0.035 0.103 0.439
Mn 0.786 0.368 0.428
Mn 0.347 0.749 0.306
Mn 0.526 0.102 0.439
Mn 0.150 0.889 0.181
Mn 0.413 0.635 0.174
Mn 0.627 0.015 0.745
Mn 0.667 0.889 0.181
Mn 0.067 0.486 0.866
Mn 0.543 0.609 0.431
Mn 0.281 0.862 0.438
Mn 0.847 0.249 0.306
Mn 0.025 0.609 0.432
Mn 0.658 0.395 0.174
Mn 0.907 0.130 0.185
Mn 0.166 0.395 0.174
Re 0.951 0.684 0.096
Re 0.863 0.596 0.275
Re 0.710 0.160 0.581
Re 0.481 0.886 0.037
Re 0.831 0.902 0.338
Re 0.245 0.327 0.512
Re 0.450 0.171 0.100
Re 0.361 0.096 0.278
Re 0.214 0.612 0.575
Re 0.984 0.338 0.032
Re 0.333 0.402 0.334
Re 0.743 0.814 0.516
Th has 15 neighbours at 2.96–4.12 Å; Mn has 9 or 12 neighbours at 2.24–3.29 Å; Re has 11 to 16 neighbours at 2.47–3.43 Å (uncounted ones from 3.22).
Volume 15.95 Å³/atom. Energy +16.8 meV/atom.

S23, with 36 atoms in the cell that was calculated:
P1; a 4.646, b 8.197, c 15.619, α 76.4, β 81.5, γ 90.0
Th 0.942 0.136 0.116
Th 0.859 0.719 0.281
Th 0.450 0.787 0.100
Th 0.817 0.070 0.365
Th 0.368 0.369 0.261
Th 0.493 0.434 0.014
Mn 0.023 0.968 0.956
Mn 0.289 0.533 0.421
Mn 0.473 0.900 0.556
Mn 0.217 0.634 0.566
Mn 0.656 0.252 0.688
Mn 0.970 0.900 0.555
Mn 0.334 0.111 0.814
Mn 0.590 0.365 0.820
Mn 0.374 0.985 0.253
Mn 0.852 0.111 0.813
Mn 0.978 0.392 0.563
Mn 0.722 0.139 0.555
Mn 0.156 0.752 0.688
Mn 0.458 0.392 0.563
Mn 0.836 0.605 0.822
Mn 0.096 0.871 0.810
Mn 0.343 0.606 0.821
Mn 0.260 0.188 0.478
Re 0.052 0.314 0.898
Re 0.141 0.405 0.720
Re 0.293 0.840 0.412
Re 0.523 0.113 0.958
Re 0.173 0.100 0.655
Re 0.759 0.674 0.482
Re 0.931 0.515 0.136
Re 0.554 0.829 0.895
Re 0.642 0.905 0.717
Re 0.790 0.387 0.419
Re 0.018 0.665 0.966
Re 0.670 0.599 0.660
Th has 15 neighbours at 2.91–4.02 Å; Mn has 9 to 13 neighbours at 2.23–3.32 Å (uncounted ones from 3.25); Re has 9 to 16 neighbours at 2.45–3.42 Å (uncounted ones from 3.25).
Volume 15.87 Å³/atom. Energy +16.8 meV/atom.

S24, with 36 atoms in the cell that was calculated:
P1; a 4.646, b 8.203, c 15.616, α 76.7, β 81.5, γ 90.0
Th 0.062 0.859 0.874
Th 0.143 0.284 0.714
Th 0.551 0.212 0.897
Th 0.186 0.947 0.628
Th 0.632 0.639 0.734
Th 0.509 0.562 0.981
Mn 0.984 0.034 0.031
Mn 0.713 0.463 0.576
Mn 0.035 0.102 0.442
Mn 0.784 0.368 0.433
Mn 0.348 0.751 0.304
Mn 0.524 0.102 0.442
Mn 0.711 0.170 0.579
Mn 0.481 0.883 0.036
Mn 0.157 0.890 0.175
Mn 0.414 0.636 0.172
Mn 0.667 0.890 0.175
Mn 0.543 0.611 0.431
Mn 0.282 0.863 0.436
Mn 0.025 0.611 0.431
Mn 0.986 0.335 0.028
Mn 0.662 0.399 0.165
Mn 0.914 0.132 0.173
Mn 0.172 0.399 0.165
Re 0.954 0.691 0.091
Re 0.865 0.602 0.272
Re 0.624 0.015 0.751
Re 0.833 0.899 0.335
Re 0.246 0.332 0.510
Re 0.069 0.479 0.862
Re 0.452 0.170 0.096
Re 0.363 0.091 0.274
Re 0.849 0.250 0.303
Re 0.214 0.617 0.575
Re 0.334 0.410 0.333
Re 0.743 0.814 0.515
Th has 15 neighbours at 2.94–3.89 Å; Mn has 11 or 12 neighbours at 2.24–3.46 Å (uncounted ones from 2.92); Re has 9 to 16 neighbours at 2.43–3.42 Å (uncounted ones from 3.28).
Volume 15.90 Å³/atom. Energy +16.9 meV/atom.

S25, with 36 atoms in the cell that was calculated:
P1; a 4.639, b 8.189, c 15.497, α 81.8, β 81.4, γ 90.0
Th 0.656 0.649 0.688
Th 0.257 0.674 0.484
Th 0.168 0.354 0.663
Th 0.177 0.963 0.644
Th 0.756 0.314 0.489
Th 0.797 0.960 0.405
Mn 0.659 0.147 0.681
Mn 0.156 0.584 0.207
Mn 0.895 0.840 0.211
Mn 0.959 0.709 0.083
Mn 0.637 0.584 0.207
Mn 0.090 0.766 0.819
Mn 0.771 0.825 0.953
Mn 0.021 0.567 0.957
Mn 0.274 0.825 0.953
Mn 0.652 0.081 0.211
Mn 0.399 0.338 0.204
Mn 0.459 0.196 0.082
Mn 0.137 0.080 0.211
Mn 0.329 0.146 0.343
Mn 0.262 0.320 0.955
Mn 0.527 0.069 0.947
Mn 0.090 0.454 0.819
Mn 0.782 0.320 0.955
Re 0.357 0.815 0.287
Re 0.561 0.592 0.878
Re 0.475 0.545 0.051
Re 0.325 0.451 0.352
Re 0.598 0.934 0.804
Re 0.446 0.864 0.109
Re 0.827 0.624 0.347
Re 0.068 0.093 0.864
Re 0.977 0.046 0.047
Re 0.594 0.289 0.811
Re 0.945 0.361 0.111
Re 0.858 0.314 0.286
Th has 9 to 13 neighbours at 2.64–3.87 Å (uncounted ones from 3.63); Mn has 7 to 12 neighbours at 2.23–3.32 Å (uncounted ones from 2.94); Re has 12 to 16 neighbours at 2.37–3.69 Å (uncounted ones from 3.62).
Volume 16.00 Å³/atom. Energy +17.0 meV/atom.

S26, with 36 atoms in the cell that was calculated:
P1; a 4.642, b 8.188, c 15.587, α 76.7, β 81.5, γ 90.0
Th 0.940 0.137 0.120
Th 0.855 0.718 0.291
Th 0.447 0.788 0.105
Th 0.815 0.065 0.368
Th 0.365 0.371 0.267
Th 0.491 0.435 0.019
Mn 0.021 0.968 0.960
Mn 0.286 0.535 0.427
Mn 0.478 0.893 0.560
Mn 0.215 0.630 0.570
Mn 0.654 0.250 0.692
Mn 0.961 0.893 0.560
Mn 0.332 0.110 0.818
Mn 0.588 0.364 0.825
Mn 0.373 0.987 0.255
Mn 0.849 0.110 0.818
Mn 0.755 0.669 0.489
Mn 0.972 0.393 0.566
Mn 0.720 0.136 0.560
Mn 0.154 0.750 0.692
Mn 0.461 0.393 0.566
Mn 0.834 0.604 0.825
Mn 0.093 0.869 0.814
Mn 0.341 0.604 0.825
Re 0.050 0.314 0.903
Re 0.139 0.403 0.724
Re 0.289 0.833 0.421
Re 0.521 0.113 0.962
Re 0.170 0.097 0.660
Re 0.929 0.521 0.141
Re 0.551 0.829 0.899
Re 0.640 0.903 0.721
Re 0.788 0.391 0.423
Re 0.016 0.664 0.970
Re 0.669 0.596 0.663
Re 0.258 0.183 0.482
Th has 15 neighbours at 2.96–4.03 Å; Mn has 9 to 14 neighbours at 2.24–3.35 Å (uncounted ones from 2.83); Re has 9 to 16 neighbours at 2.42–3.43 Å (uncounted ones from 3.23).
Volume 15.83 Å³/atom. Energy +17.3 meV/atom.
